# Field gradients at the nuclei: Sr2HSN, polymorph S4

The nominal charges in Sr2HSN are Sr +2, H +1, S -2 and N -3.

A nucleus with a spin above 1/2 isn't spherical, so its energy depends on its direction in the gradient of the electric field at its site. That gradient is a traceless tensor, zero at a cubic site, and comes mostly from the atom's own p and d electrons close to the nucleus. It is therefore a sensitive mark of how a site is bonded. Its principal values are ordered so that |Vxx| ≤ |Vyy| ≤ |Vzz|, and it is described by Vzz and the asymmetry η = |Vxx − Vyy|/|Vzz|. The sign of Vzz means little where η is near 1.

VASP finds the tensor from the all-electron density that the PAW method rebuilds inside each atom. The structures are held as they were relaxed in r²SCAN+rVV10, and the dispersion term, which hardly touches the density, is left out here. Each run is made in r²SCAN and again in LAK, a meta-GGA of another design, and the difference is the error bar. Each functional has its own zero of total energy, so the two energies can't be compared. The bar shows how far a value hangs on the functional, and leaves out the error of the structure, vibrations and spin–orbit coupling. Like atoms' values are averaged. A gradient under 0.005×10²¹ V/m² is within the numerical noise, and gets no η or coupling.

The coupling C_Q = eQVzz/h sets the levels of H = h C_Q [3Iz² − I(I + 1) + η(Ix² − Iy²)]/(4I(2I − 1)), whose transitions in no magnetic field are the lines of quadrupole resonance. Nuclear constants, which are inputs: ²H, spin 1, Q = 2.858 mb; ¹⁴N, spin 1, Q = 20.44 mb; ³³S, spin 3/2, Q = -69.4 mb; ⁸⁷Sr, spin 9/2, Q = 305 mb.

Polymorph S4 has the space group Pmn21 and 10 atoms in its cell.

For reference, SrHN and SrS are relaxed in the same way and put through the same calculation. They made up the lowest mixture of competing phases at 0 K in the learned potential of the structure search. DFT may favour another mixture, so a sample that split could hold other phases, with other spectra.

## Sr2HSN, polymorph S4

Within 0.02 Å its space group is Pmn21, and its cell of 10 atoms has these vectors in Å, which fix x, y and z: a₁ = (-4.0146, 0.0000, 0.0000); a₂ = (0.0000, 0.0000, -6.0138); a₃ = (0.0000, -7.9858, 0.0000). Each atom's number in VASP's tables for this cell (a supercell has its own), its site and its fractional coordinates are:

```
  1 H1    0.00000 0.85051 0.81504
  2 H1    0.50000 0.35051 0.18496
  3 N1    0.00000 0.00809 0.86734
  4 N1    0.50000 0.50809 0.13266
  5 S1    0.50000 0.51534 0.64646
  6 S1    0.00000 0.01534 0.35354
  7 Sr1   0.00000 0.51228 0.36850
  8 Sr1   0.50000 0.01228 0.63150
  9 Sr2   0.00000 0.41083 0.91257
 10 Sr2   0.50000 0.91083 0.08743
```

| Site | Atoms in the cell | Neighbours (within 1.2 times either atom's nearest, as they are or scaled by covalent radii, with no atom but hydrogen between; a cation among anions lists only those) |
| --- | --- | --- |
| H1 | 2 | 1 N at 1.04 Å; 2 S at 3.15 Å |
| N1 | 2 | 1 H at 1.04 Å; 5 Sr at 2.45–2.75 Å |
| S1 | 2 | 6 Sr at 2.99–3.03 Å; 2 H at 3.15 Å |
| Sr1 | 2 | 2 N at 2.75 Å; 4 S at 2.99–3.03 Å |
| Sr2 | 2 | 3 N at 2.45–2.73 Å; 2 S at 2.99 Å |

The main run is in r²SCAN, on a 6×4×3 mesh of k-points. Its settings, its last cycles and its gradients are:

```
ENCUT = 600
LASPH = True
EDIFF = 2e-06
ISMEAR = 0
SIGMA = 0.03
METAGGA = R2SCAN
LEFG = True

       N       E                     dE             d eps       ncg     rms          rms(c)
DAV:   6    -0.135267373267E+03    0.88271E-05   -0.14409E-04  2704   0.832E-02    0.231E-01
DAV:   7    -0.135267372331E+03    0.93582E-06   -0.21428E-05  2258   0.293E-02    0.113E-02
DAV:   8    -0.135267373600E+03   -0.12690E-05   -0.14306E-06  1720   0.140E-02
   1 F= -.13526737E+03 E0= -.13526737E+03  d E =-.103997E-12

Electric field gradients (V/A^2)
---------------------------------------------------------------------
 ion       V_xx      V_yy      V_zz      V_xy      V_xz      V_yz
---------------------------------------------------------------------
   1     -18.210    -9.522    27.732     0.000     0.000    19.887
   2     -18.210    -9.522    27.732    -0.000    -0.000   -19.887
   3     -29.800   -18.759    48.558     0.000    -0.000    30.018
   4     -29.800   -18.759    48.558    -0.000     0.000   -30.018
   5      -9.679     1.815     7.864    -0.000     0.000     4.489
   6      -9.679     1.815     7.864    -0.000    -0.000    -4.489
   7      -8.622   -13.819    22.441    -0.000     0.000     4.221
   8      -8.622   -13.819    22.441    -0.000     0.000    -4.221
   9     -31.633   -10.332    41.965     0.000    -0.000   -45.702
  10     -31.633   -10.332    41.965    -0.000    -0.000    45.702
```

For an error bar it is repeated in LAK, on a 6×4×3 mesh of k-points. Its settings, its last cycles and its gradients are:

```
ENCUT = 600
LASPH = True
EDIFF = 2e-06
ISMEAR = 0
SIGMA = 0.03
METAGGA = LAK
LEFG = True

       N       E                     dE             d eps       ncg     rms          rms(c)
DAV:  13     0.180665529627E+02    0.90975E-05   -0.11543E-05  1984   0.369E-02    0.290E-02
DAV:  14     0.180665558682E+02    0.29054E-05   -0.11564E-06  1456   0.124E-02    0.143E-02
DAV:  15     0.180665576632E+02    0.17951E-05   -0.48439E-07  1440   0.773E-03
   1 F= 0.18066558E+02 E0= 0.18066558E+02  d E =-.439220E-33

Electric field gradients (V/A^2)
---------------------------------------------------------------------
 ion       V_xx      V_yy      V_zz      V_xy      V_xz      V_yz
---------------------------------------------------------------------
   1     -18.561    -9.686    28.247    -0.000     0.000    20.346
   2     -18.561    -9.686    28.247    -0.000    -0.000   -20.346
   3     -30.803   -19.760    50.563     0.000    -0.000    31.055
   4     -30.803   -19.760    50.563    -0.000     0.000   -31.055
   5     -10.152     2.192     7.959    -0.000     0.000     3.787
   6     -10.152     2.192     7.959    -0.000     0.000    -3.787
   7      -7.579   -12.492    20.071    -0.000    -0.000     3.188
   8      -7.579   -12.492    20.071    -0.000     0.000    -3.188
   9     -28.639    -9.189    37.828    -0.000    -0.000   -42.441
  10     -28.639    -9.189    37.828    -0.000    -0.000    42.441
```

At Sr2, atom 9 of the table, the tensor's principal values are -31.63, -36.84 and 68.47 V/Å². As 1 V/Å² is 10²⁰ V/m², Vzz = 6.847×10²¹ V/m², and η = |-3.163 − (-3.684)|/6.847 = 0.08. Its coupling is C_Q = eQVzz/h = 0.02418 × (305) × (6.847) = 50.496 MHz.

| Site | Atoms | Vzz (10²¹ V/m²) | η |
| --- | --- | --- | --- |
| H1 | 2 | +3.635 ± 0.074 | 0.00 ± <0.01 |
| N1 | 2 | +6.000 ± 0.231 | 0.01 ± <0.01 |
| S1 | 2 | +1.025 ± 0.010 | 0.89 ± 0.05 |
| Sr1 | 2 | +2.293 ± 0.255 | 0.25 ± 0.01 |
| Sr2 | 2 | +6.847 ± 0.563 | 0.08 ± 0.01 |

| Site | Nucleus | C_Q (MHz) | Lines with no applied or hyperfine field (MHz) |
| --- | --- | --- | --- |
| H1 | ²H | +0.251 ± 0.005 | 0.188, 0.189 |
| N1 | ¹⁴N | +2.97 ± 0.11 | 2.22, 2.23 |
| S1 | ³³S | -1.72 ± 0.02 | 0.97 |
| Sr1 | ⁸⁷Sr | +16.91 ± 1.88 | 1.01, 1.33, 2.09, 2.80 |
| Sr2 | ⁸⁷Sr | +50.5 ± 4.2 | 2.2, 4.2, 6.3, 8.4 |

## SrHN, a competing phase

Within 0.02 Å its space group is Pnma, and its cell of 12 atoms has these vectors in Å, which fix x, y and z: a₁ = (0.0000, 3.9399, 0.0000); a₂ = (0.0000, 0.0000, 5.5372); a₃ = (7.4907, 0.0000, 0.0000). Each atom's number in VASP's tables for this cell (a supercell has its own), its site and its fractional coordinates are:

```
  1 H1    0.25000 0.60668 0.01348
  2 H1    0.25000 0.89332 0.51348
  3 H1    0.75000 0.10668 0.48652
  4 H1    0.75000 0.39332 0.98652
  5 N1    0.25000 0.73345 0.11431
  6 N1    0.25000 0.76655 0.61431
  7 N1    0.75000 0.23345 0.38569
  8 N1    0.75000 0.26655 0.88569
  9 Sr1   0.75000 0.69370 0.35223
 10 Sr1   0.75000 0.80630 0.85223
 11 Sr1   0.25000 0.19370 0.14777
 12 Sr1   0.25000 0.30630 0.64777
```

| Site | Atoms in the cell | Neighbours (within 1.2 times either atom's nearest, as they are or scaled by covalent radii, with no atom but hydrogen between; a cation among anions lists only those) |
| --- | --- | --- |
| H1 | 4 | 1 N at 1.03 Å |
| N1 | 4 | 1 H at 1.03 Å; 6 Sr at 2.56–3.00 Å |
| Sr1 | 4 | 6 N at 2.56–3.00 Å |

The main run is in r²SCAN, on a 6×4×3 mesh of k-points. Its settings, its last cycles and its gradients are:

```
ENCUT = 600
LASPH = True
EDIFF = 2.4e-06
ISMEAR = 0
SIGMA = 0.03
METAGGA = R2SCAN
LEFG = True

       N       E                     dE             d eps       ncg     rms          rms(c)
DAV:   6    -0.139702437607E+03    0.49387E-04   -0.40286E-04  3312   0.136E-01    0.278E-01
DAV:   7    -0.139702430784E+03    0.68230E-05   -0.32816E-05  2448   0.356E-02    0.383E-02
DAV:   8    -0.139702432955E+03   -0.21706E-05   -0.10959E-06  1784   0.126E-02
   1 F= -.13970243E+03 E0= -.13970243E+03  d E =-.418886E-28

Electric field gradients (V/A^2)
---------------------------------------------------------------------
 ion       V_xx      V_yy      V_zz      V_xy      V_xz      V_yz
---------------------------------------------------------------------
   1      11.412   -19.092     7.680     0.000    27.405     0.000
   2      11.412   -19.092     7.680    -0.000   -27.405    -0.000
   3      11.412   -19.092     7.680    -0.000   -27.405     0.000
   4      11.412   -19.092     7.680    -0.000    27.405    -0.000
   5      19.171   -32.141    12.970    -0.000    48.438     0.000
   6      19.171   -32.141    12.970     0.000   -48.438    -0.000
   7      19.171   -32.141    12.970    -0.000   -48.438     0.000
   8      19.171   -32.141    12.970     0.000    48.438    -0.000
   9     -14.947   -18.972    33.919    -0.000    23.842     0.000
  10     -14.947   -18.972    33.919     0.000   -23.842    -0.000
  11     -14.947   -18.972    33.919    -0.000   -23.842     0.000
  12     -14.947   -18.972    33.919     0.000    23.842    -0.000
```

For an error bar it is repeated in LAK, on a 6×4×3 mesh of k-points. Its settings, its last cycles and its gradients are:

```
ENCUT = 600
LASPH = True
EDIFF = 2.4e-06
ISMEAR = 0
SIGMA = 0.03
METAGGA = LAK
LEFG = True

       N       E                     dE             d eps       ncg     rms          rms(c)
DAV:  12     0.352145685689E+01    0.49080E-05   -0.45270E-06  1796   0.218E-02    0.127E-02
DAV:  13     0.352145961292E+01    0.27560E-05   -0.13465E-06  1356   0.126E-02    0.693E-03
DAV:  14     0.352146088237E+01    0.12694E-05   -0.74810E-07  1356   0.108E-02
   1 F= 0.35214609E+01 E0= 0.35214609E+01  d E =-.115538E-26

Electric field gradients (V/A^2)
---------------------------------------------------------------------
 ion       V_xx      V_yy      V_zz      V_xy      V_xz      V_yz
---------------------------------------------------------------------
   1      11.614   -19.487     7.873     0.000    28.036     0.000
   2      11.614   -19.487     7.873    -0.000   -28.036    -0.000
   3      11.614   -19.487     7.873    -0.000   -28.036    -0.000
   4      11.614   -19.487     7.873    -0.000    28.036    -0.000
   5      20.000   -33.399    13.399    -0.000    49.915     0.000
   6      20.000   -33.399    13.399     0.000   -49.915    -0.000
   7      20.000   -33.399    13.399     0.000   -49.915     0.000
   8      20.000   -33.399    13.399     0.000    49.915    -0.000
   9     -13.037   -17.596    30.633    -0.000    21.959     0.000
  10     -13.037   -17.596    30.633     0.000   -21.959    -0.000
  11     -13.037   -17.596    30.633     0.000   -21.959     0.000
  12     -13.037   -17.596    30.633     0.000    21.959    -0.000
```

At Sr1, atom 9 of the table, the tensor's principal values are -18.97, -24.65 and 43.62 V/Å². As 1 V/Å² is 10²⁰ V/m², Vzz = 4.362×10²¹ V/m², and η = |-1.897 − (-2.465)|/4.362 = 0.13. Its coupling is C_Q = eQVzz/h = 0.02418 × (305) × (4.362) = 32.172 MHz.

| Site | Atoms | Vzz (10²¹ V/m²) | η |
| --- | --- | --- | --- |
| H1 | 4 | +3.701 ± 0.083 | 0.03 ± <0.01 |
| N1 | 4 | +6.461 ± 0.212 | 0.01 ± <0.01 |
| Sr1 | 4 | +4.362 ± 0.386 | 0.13 ± 0.02 |

| Site | Nucleus | C_Q (MHz) | Lines with no applied or hyperfine field (MHz) |
| --- | --- | --- | --- |
| H1 | ²H | +0.256 ± 0.006 | 0.190, 0.194 |
| N1 | ¹⁴N | +3.19 ± 0.10 | 2.39, 2.40 |
| Sr1 | ⁸⁷Sr | +32.2 ± 2.8 | 1.5, 2.6, 4.0, 5.4 |

## SrS, a competing phase

Within 0.02 Å its space group is Fm-3m, and its cell of 2 atoms has these vectors in Å, which fix x, y and z: a₁ = (0.0000, 3.0087, 3.0087); a₂ = (3.0087, 0.0000, 3.0087); a₃ = (3.0087, 3.0087, 0.0000). Each atom's number in VASP's tables for this cell (a supercell has its own), its site and its fractional coordinates are:

```
  1 S1    0.50000 0.50000 0.50000
  2 Sr1   0.00000 0.00000 0.00000
```

| Site | Atoms in the cell | Neighbours (within 1.2 times either atom's nearest, as they are or scaled by covalent radii, with no atom but hydrogen between; a cation among anions lists only those) |
| --- | --- | --- |
| S1 | 1 | 6 Sr at 3.01 Å |
| Sr1 | 1 | 6 S at 3.01 Å |

The main run is in r²SCAN, on a 7×7×7 mesh of k-points. Its settings, its last cycles and its gradients are:

```
ENCUT = 600
LASPH = True
EDIFF = 4e-07
ISMEAR = 0
SIGMA = 0.03
METAGGA = R2SCAN
LEFG = True

       N       E                     dE             d eps       ncg     rms          rms(c)
DAV:   6    -0.327495954766E+02   -0.19000E-05   -0.27065E-06   960   0.132E-02    0.762E-03
DAV:   7    -0.327495963493E+02   -0.87261E-06   -0.15384E-07   816   0.337E-03    0.648E-03
DAV:   8    -0.327495964210E+02   -0.71700E-07   -0.91333E-09   496   0.773E-04
   1 F= -.32749596E+02 E0= -.32749596E+02  d E =-.474789E-25

Electric field gradients (V/A^2)
---------------------------------------------------------------------
 ion       V_xx      V_yy      V_zz      V_xy      V_xz      V_yz
---------------------------------------------------------------------
   1      -0.000    -0.000     0.000     0.000     0.000     0.000
   2       0.000     0.000    -0.000     0.000     0.000     0.000
```

For an error bar it is repeated in LAK, on a 7×7×7 mesh of k-points. Its settings, its last cycles and its gradients are:

```
ENCUT = 600
LASPH = True
EDIFF = 4e-07
ISMEAR = 0
SIGMA = 0.03
METAGGA = LAK
LEFG = True

       N       E                     dE             d eps       ncg     rms          rms(c)
DAV:  11     0.810052391600E+01    0.67108E-05   -0.60797E-06   656   0.241E-02    0.159E-02
DAV:  12     0.810052445295E+01    0.53695E-06   -0.25192E-07   688   0.345E-03    0.196E-03
DAV:  13     0.810052458614E+01    0.13319E-06   -0.41725E-09   336   0.505E-04
   1 F= 0.81005246E+01 E0= 0.81005246E+01  d E =-.800718E-26

Electric field gradients (V/A^2)
---------------------------------------------------------------------
 ion       V_xx      V_yy      V_zz      V_xy      V_xz      V_yz
---------------------------------------------------------------------
   1      -0.000    -0.000     0.000     0.000     0.000     0.000
   2      -0.000    -0.000     0.000     0.000     0.000     0.000
```

Every gradient is under 0.005×10²¹ V/m², which is the numerical noise.

| Site | Atoms | Vzz (10²¹ V/m²) | η |
| --- | --- | --- | --- |
| S1 | 1 | +0.000 ± <0.001 | none |
| Sr1 | 1 | +0.000 ± <0.001 | none |

## Pictures

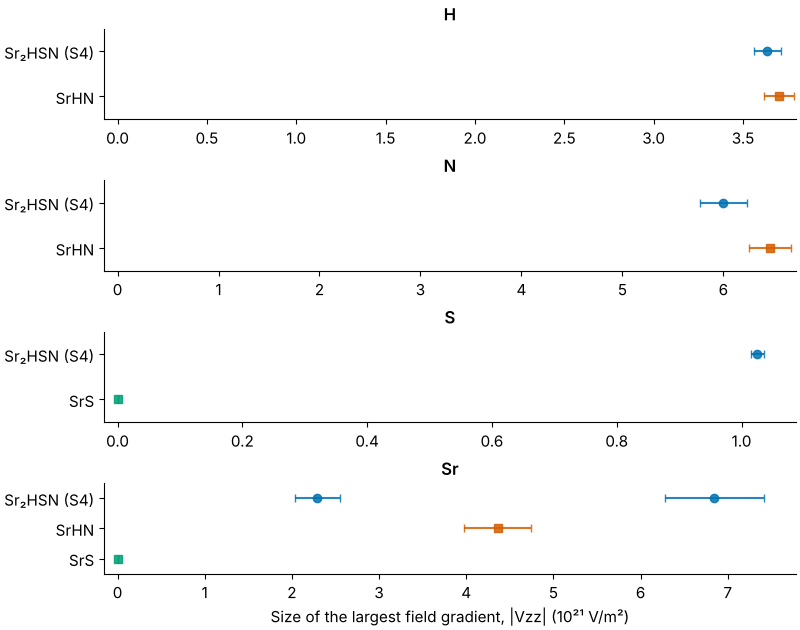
The size of the largest principal field gradient, |Vzz|, at each site of Sr2HSN (S4), as circles, and of its competing phases, as squares, in VASP's r²SCAN. A bar is the change to LAK. Each element has its own scale.

## Wall times

Each is the whole time from the start to the converged result. Like runs can differ several times over from one machine to another.

```
VASP, r²SCAN, field gradients, Sr2HSN (S4), 10 atoms, 600 eV, 6×4×3 k-points: 0.80 min on 16 virtual CPU cores (AMD EPYC)
VASP, LAK, field gradients, Sr2HSN (S4), 10 atoms, 600 eV, 6×4×3 k-points: 1.0 min on 16 virtual CPU cores (AMD EPYC)
VASP, r²SCAN, field gradients, SrHN, 12 atoms, 600 eV, 6×4×3 k-points: 0.83 min on 16 virtual CPU cores (AMD EPYC)
VASP, LAK, field gradients, SrHN, 12 atoms, 600 eV, 6×4×3 k-points: 0.88 min on 16 virtual CPU cores (AMD EPYC)
VASP, r²SCAN, field gradients, SrS, 2 atoms, 600 eV, 7×7×7 k-points: 0.53 min on 16 virtual CPU cores (AMD EPYC)
VASP, LAK, field gradients, SrS, 2 atoms, 600 eV, 7×7×7 k-points: 0.40 min on 16 virtual CPU cores (AMD EPYC)
```

Further known sources of error: the PAW files or their frozen cores.
